# Growing a film: the amorphous limit and substrates: K3Np5Br28, polymorph S101

The nominal charges in K3Np5Br28 are K +1, Np +5 and Br -1.

Five copies of S1, of 108 atoms each, were melted in the learned potential at 2500 K, which is superheated and no melting point, and held there for 4 ps. Each liquid was relaxed as it stood, and also cooled from 1875 to 500 K at 85.9 K/ps and then relaxed.

To melt it, the crystal was expanded and heated in steps. The slowest element's mean square displacement in each step, as the median of the five, and then in each held liquid over its second half:
```
1200 K  2.05 Å²
1600 K  3.49 Å²
2000 K  3.92 Å²
2500 K  6.83 Å²
in the liquids: 10.3 9.3 12.2 9.3 12.8 Å²
```

Energies in meV/atom at 0 K. Strongest Bragg peak (S1 has 0.34; above 0.5 not counted as a glass, a test that a recrystallised sample would pass here). Share of the nominal anions bonded to another one.
```
melt  quench   E - E(S1)  V/V(S1)  Bragg peak  paired anions
   1  at once      +70.4     0.98        0.14           0.27
   2  at once      +61.1     1.12        0.12           0.20
   3  at once      +69.4     1.03        0.11           0.18
   4  at once      +61.8     0.98        0.14           0.25
   5  at once      +88.2     1.04        0.13           0.26
   1  cooled       +53.9     1.05        0.11           0.18
   2  cooled       +45.9     1.10        0.13           0.17
   3  cooled       +43.1     1.13        0.12           0.11
   4  cooled       +52.6     1.07        0.17           0.17
   5  cooled       +44.1     1.14        0.14           0.14
at once: 5 glasses, lowest +61.1, mean +70.2, standard deviation 10.9
cooled: 5 glasses, lowest +43.1, mean +47.9, standard deviation 5.0
```

The samples are small and were cooled in picoseconds, so a real amorphous film would lie lower, and the limit is an upper bound. The standard deviation is between melts, and leaves out the error of the potential. Only lattices were compared, with nothing calculated of the interface or of reactions at it. Matches in large cells often arise by chance. The glasses have more bonds between anions than the crystal, so they aren't quite the same compound in another arrangement.

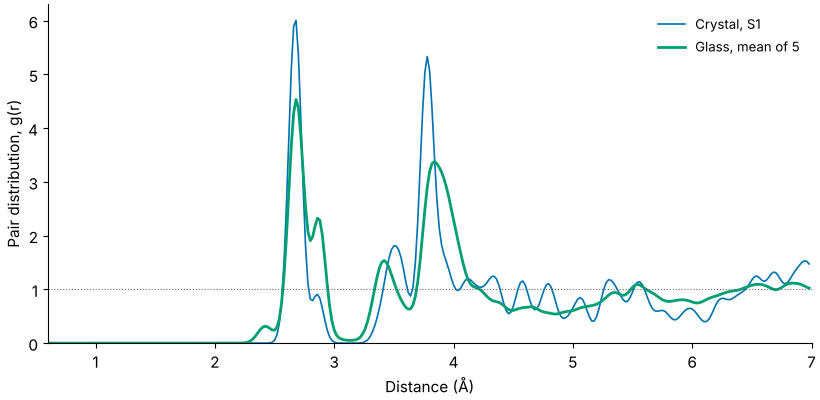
The pair distribution of all atoms in S1 and in the cooled glasses, broadened by 0.05 Å.

Each close polymorph's matches follow. Planes are indexed in the conventional cell on the first line, and a positive strain stretches the film.

```
S101: P1, a b c 6.995 12.647 15.540, angles 74.7 89.8 76.4, from DFT
substrate  face        film plane  cells, film:substrate  area (Å²)  film's strains (%)
GaAs       (1 1 1)     (0 1 0)                       1:8      110.6  +2.83 -1.09
Ge         (1 1 1)     (0 1 0)                       1:8      110.7  +2.92 -1.01
substrates that match: 2 of 29
```

```
S15: P1, a b c 7.172 13.529 14.897, angles 102.7 91.6 94.8, from DFT
substrate  face        film plane  cells, film:substrate  area (Å²)  film's strains (%)
TiO2       (1 1 0)     (0 0 1)                       1:5       95.6  -0.11 -0.99
MgF2       (1 1 0)     (0 0 1)                       1:5       98.4  +2.54 -0.71
substrates that match: 2 of 29
```

```
S9: P1, a b c 6.940 13.100 15.844, angles 102.7 94.5 98.9, from DFT
substrate  face        film plane  cells, film:substrate  area (Å²)  film's strains (%)
KTaO3      (1 1 0)     (0 0 1)                       1:4       89.7  +1.19 -1.32
GaAs       (1 1 0)     (0 0 1)                       1:4       90.3  +1.52 -1.00
Ge         (1 1 0)     (0 0 1)                       1:4       90.4  +1.60 -0.92
substrates that match: 3 of 29
```

```
S10: P1, a b c 7.033 13.260 15.700, angles 99.6 93.1 96.6, from DFT
substrates that match: 0 of 29
```

```
S6: P1, a b c 7.000 13.900 15.841, angles 86.4 88.9 88.4, from DFT
substrate  face        film plane  cells, film:substrate  area (Å²)  film's strains (%)
Al2O3      (0 1 -1 2)  (0 0 1)                       1:4       97.2  +2.36 -2.35
MgF2       (1 1 0)     (0 0 1)                       1:5       98.4  +2.87 -1.61
Ge         (1 1 1)     (0 1 0)                       1:8      110.7  +1.36 -1.46
GaAs       (1 1 1)     (0 1 0)                       1:8      110.6  +1.28 -1.54
TiO2       (1 1 0)     (0 1 0)                       1:6      114.8  +2.05 +1.43
substrates that match: 5 of 29
```

```
S7: P1, a b c 6.776 13.906 16.086, angles 96.4 91.9 90.4, from DFT
substrate  face        film plane  cells, film:substrate  area (Å²)  film's strains (%)
Cu         (1 1 1)     (0 0 1)                      1:17       93.3  +1.40 -2.32
GaAs       (1 1 1)     (0 1 0)                       1:8      110.6  +2.92 -1.40
substrates that match: 2 of 29
```

```
S2: P1, a b c 7.091 13.874 15.606, angles 89.7 89.3 87.1, from DFT
substrate  face        film plane  cells, film:substrate  area (Å²)  film's strains (%)
MgF2       (1 1 0)     (0 0 1)                       1:5       98.4  +1.14 -0.93
Al2O3      (0 1 -1 2)  (0 0 1)                       1:4       97.2  +1.10 -2.13
MgO        (1 1 0)     (0 1 0)                       1:9      111.5  +2.35 -1.52
GaAs       (1 1 1)     (0 1 0)                       1:8      110.6  +2.46 -2.49
Ge         (1 1 1)     (0 1 0)                       1:8      110.7  +2.54 -2.40
substrates that match: 5 of 29
```

```
S3: P1, a b c 6.871 13.483 16.051, angles 88.9 88.8 89.4, from DFT
substrate  face        film plane  cells, film:substrate  area (Å²)  film's strains (%)
GaAs       (1 1 1)     (0 1 0)                       1:8      110.6  +1.32 -1.04
Ge         (1 1 1)     (0 1 0)                       1:8      110.7  +1.40 -0.95
substrates that match: 2 of 29
```

```
S5: P1, a b c 7.268 14.010 15.313, angles 91.3 93.5 93.4, from DFT
substrate  face        film plane  cells, film:substrate  area (Å²)  film's strains (%)
MgF2       (1 1 0)     (0 0 1)                       1:5       98.4  -1.30 -1.87
Pt         (1 1 1)     (0 1 0)                      1:17      113.6  +2.49 -0.22
substrates that match: 2 of 29
```

```
S8: P1, a b c 10.961 11.999 12.653, angles 92.2 112.2 105.4, from DFT
substrates that match: 0 of 29
```

Those substrates' conventional cells, in Å, as relaxed in r²SCAN+rVV10:
```
GaAs     F-43m     5.649 5.649 5.649
Ge       Fd-3m     5.654 5.654 5.654
TiO2     P4_2/mnm  4.583 4.583 2.951
MgF2     P4_2/mnm  4.595 4.595 3.030
KTaO3    Pm-3m     3.982 3.982 3.982
Al2O3    R-3c      4.750 4.750 12.962
Cu       Fm-3m     3.561 3.561 3.561
MgO      Fm-3m     4.187 4.187 4.187
Pt       Fm-3m     3.929 3.929 3.929
```
